# The orderings of NaTi3Al3Br4Cl18 on framework F3

The nominal charges in NaTi3Al3Br4Cl18 are Na +1, Ti +4, Al +3, Br -1 and Cl -1. This lists ways in which its elements can be arranged on one framework, each relaxed, atoms and cell together. These energies come from a learned interatomic potential, not from DFT, and are for static structures at zero pressure.

Framework F3 was taken from state S336. In its cell of 58 atoms, Cl and Br share sites, which gives 177232627 arrangements. With the shared sites taken as alike it has space group P1, and 1 symmetry operations map the cell on itself. 2083 distinct ones were relaxed. A lattice cluster expansion proposed most of them, by importance sampling, but every energy is the potential's own. In 6 the atoms left the framework as they relaxed.

The mean cell, in Å and degrees: a 9.370, b 13.313, c 15.563, α 69.9, β 75.6, γ 83.3
Its other atoms, in fractional coordinates:
Na 0.646 0.647 0.982
Na 0.602 0.144 0.982
Ti 0.022 0.721 0.523
Ti 0.642 0.123 0.364
Ti 0.551 0.931 0.716
Ti 0.055 0.237 0.489
Ti 0.613 0.643 0.374
Ti 0.485 0.421 0.742
Al 0.991 0.751 0.881
Al 0.003 0.018 0.073
Al 0.395 0.367 0.110
Al 0.949 0.199 0.843
Al 0.030 0.531 0.112
Al 0.347 0.856 0.119
The shared sites:
1 0.770 0.000 0.110
2 0.793 0.714 0.604
3 0.408 0.406 0.229
4 0.565 0.220 0.457
5 0.129 0.859 0.522
6 0.435 0.201 0.126
7 0.144 0.656 0.980
8 0.493 0.790 0.845
9 0.436 0.977 0.988
10 0.476 0.904 0.603
11 0.818 0.814 0.968
12 0.790 0.948 0.677
13 0.451 0.049 0.358
14 0.178 0.102 0.568
15 0.130 0.864 0.775
16 0.748 0.225 0.223
17 0.802 0.997 0.416
18 0.445 0.079 0.736
19 0.053 0.218 0.355
20 0.096 0.113 0.126
21 0.906 0.635 0.842
22 0.154 0.383 0.093
23 0.811 0.509 0.108
24 0.829 0.242 0.571
25 0.360 0.888 0.240
26 0.540 0.755 0.452
27 0.158 0.386 0.462
28 0.419 0.696 0.117
29 0.092 0.058 0.917
30 0.391 0.287 0.871
31 0.511 0.473 0.979
32 0.458 0.386 0.620
33 0.855 0.275 0.946
34 0.721 0.432 0.730
35 0.421 0.568 0.370
36 0.140 0.573 0.589
37 0.098 0.288 0.721
38 0.729 0.727 0.230
39 0.762 0.520 0.444
40 0.373 0.574 0.746
41 0.022 0.733 0.378
42 0.063 0.559 0.231
43 0.780 0.120 0.821
44 0.101 0.850 0.119

Each line gives the elements on the shared sites in that order, the space group before relaxing if it isn't P1, the number of arrangements that symmetry makes the same as this one, the relaxed volume in Å³/atom, and the energy in meV per atom above the lowest state of NaTi3Al3Br4Cl18 that the search found. These are the 100 lowest of the 2083, in no order.

Cl Cl Cl Br Br Cl Cl Cl Cl Cl Cl Br Cl Br Cl Cl Cl Cl Cl Cl Cl Cl Cl Cl Cl Br Cl Cl Cl Cl Cl Br Cl Br Cl Cl Cl Cl Cl Br Cl Cl Cl Cl, ×1, 30.17, +2.1
Cl Cl Cl Cl Br Cl Cl Cl Cl Cl Cl Br Cl Cl Cl Cl Cl Br Br Cl Cl Cl Cl Cl Cl Cl Cl Cl Cl Br Cl Br Cl Br Cl Cl Cl Cl Cl Br Cl Cl Cl Cl, ×1, 29.99, +1.4
Cl Cl Cl Br Br Cl Cl Cl Cl Cl Cl Cl Cl Cl Cl Cl Cl Br Br Cl Cl Cl Cl Cl Cl Br Cl Cl Cl Br Cl Cl Cl Cl Cl Br Cl Cl Cl Br Cl Cl Cl Cl, ×1, 30.02, +1.9
Cl Cl Cl Br Br Cl Cl Cl Cl Cl Cl Cl Cl Cl Cl Cl Br Br Br Cl Cl Cl Cl Cl Cl Cl Cl Cl Cl Br Cl Cl Cl Br Cl Cl Cl Cl Cl Br Cl Cl Cl Cl, ×1, 29.89, +1.5
Cl Cl Cl Br Br Cl Cl Cl Cl Cl Cl Br Cl Cl Cl Br Br Br Cl Cl Cl Cl Cl Cl Cl Cl Cl Cl Cl Cl Cl Cl Cl Br Cl Cl Cl Cl Cl Br Cl Cl Cl Cl, ×1, 30.03, +1.9
Cl Cl Cl Br Br Cl Cl Cl Cl Cl Cl Br Cl Cl Cl Cl Br Br Br Cl Cl Cl Cl Cl Cl Cl Cl Cl Cl Cl Cl Cl Cl Br Cl Cl Cl Cl Cl Cl Br Cl Cl Cl, ×1, 30.05, +2.0
Cl Cl Cl Br Br Cl Cl Cl Cl Br Cl Br Cl Cl Cl Cl Cl Br Cl Cl Cl Cl Cl Cl Cl Br Cl Cl Cl Br Cl Cl Cl Cl Cl Cl Cl Cl Cl Br Cl Cl Cl Cl, ×1, 30.17, +2.1
Cl Br Cl Br Br Cl Cl Cl Cl Cl Cl Br Cl Cl Cl Cl Cl Cl Br Cl Cl Cl Cl Cl Cl Br Cl Cl Cl Br Cl Cl Cl Cl Cl Cl Cl Cl Cl Br Cl Cl Cl Cl, ×1, 30.02, +2.0
Cl Cl Cl Br Br Cl Cl Cl Cl Cl Cl Br Cl Cl Cl Cl Br Cl Br Cl Cl Cl Cl Cl Cl Cl Cl Cl Cl Cl Cl Cl Cl Br Br Cl Cl Cl Cl Br Cl Cl Cl Cl, ×1, 30.03, +1.9
Cl Cl Cl Cl Br Cl Cl Cl Cl Cl Cl Br Cl Br Cl Cl Cl Cl Br Cl Cl Cl Cl Cl Cl Br Cl Cl Cl Cl Cl Br Cl Br Cl Cl Cl Cl Cl Br Cl Cl Cl Cl, ×1, 30.12, +1.9
Cl Cl Cl Cl Br Cl Cl Cl Cl Br Cl Br Cl Cl Cl Cl Cl Br Br Cl Cl Cl Cl Cl Cl Cl Cl Cl Cl Br Cl Cl Cl Br Cl Cl Cl Cl Cl Br Cl Cl Cl Cl, ×1, 30.11, +1.9
Cl Cl Cl Br Br Cl Cl Cl Cl Cl Cl Br Br Cl Cl Cl Br Cl Br Cl Cl Cl Cl Cl Cl Cl Cl Cl Cl Cl Cl Cl Cl Br Cl Cl Cl Cl Cl Br Cl Cl Cl Cl, ×1, 29.98, +1.6
Cl Cl Cl Cl Br Cl Cl Cl Cl Cl Cl Br Cl Cl Cl Cl Cl Br Br Cl Cl Cl Cl Cl Cl Br Cl Cl Cl Cl Cl Br Cl Cl Cl Cl Cl Cl Cl Br Br Cl Cl Cl, ×1, 30.12, +1.8
Cl Cl Cl Cl Br Cl Cl Cl Cl Cl Cl Cl Cl Cl Cl Cl Cl Br Br Cl Cl Cl Cl Cl Cl Cl Cl Cl Cl Cl Cl Br Cl Br Cl Br Cl Cl Cl Br Br Cl Cl Cl, ×1, 30.13, +2.0
Cl Cl Cl Br Br Cl Cl Cl Cl Cl Cl Br Cl Cl Cl Cl Cl Br Br Cl Cl Cl Cl Cl Cl Cl Cl Cl Cl Br Cl Br Cl Cl Cl Cl Cl Cl Cl Br Cl Cl Cl Cl, ×1, 30.02, +1.5
Cl Cl Cl Br Br Cl Cl Cl Cl Cl Cl Br Cl Cl Cl Cl Cl Br Br Cl Cl Cl Cl Cl Cl Cl Cl Cl Cl Cl Cl Cl Cl Br Cl Cl Cl Br Cl Br Cl Cl Cl Cl, ×1, 30.06, +2.1
Cl Cl Cl Cl Br Cl Cl Cl Cl Cl Cl Br Br Cl Cl Cl Br Cl Br Cl Cl Cl Cl Cl Cl Br Cl Cl Cl Cl Cl Cl Cl Br Cl Cl Cl Cl Cl Br Cl Cl Cl Cl, ×1, 30.08, +2.1
Cl Cl Cl Cl Br Cl Cl Cl Cl Cl Cl Br Br Cl Cl Cl Cl Br Br Cl Cl Cl Cl Cl Cl Cl Cl Cl Cl Br Cl Cl Cl Br Cl Cl Cl Cl Cl Br Cl Cl Cl Cl, ×1, 30.04, +1.7
Cl Cl Cl Br Cl Cl Cl Cl Cl Cl Cl Br Cl Br Cl Cl Br Br Br Cl Cl Cl Cl Cl Cl Cl Cl Cl Cl Cl Cl Cl Cl Br Cl Cl Cl Cl Cl Br Cl Cl Cl Cl, ×1, 30.02, +1.7
Cl Cl Cl Cl Br Cl Cl Cl Cl Cl Cl Br Br Cl Cl Cl Br Cl Br Cl Cl Cl Cl Cl Cl Br Cl Cl Cl Cl Cl Br Cl Cl Cl Cl Cl Cl Cl Br Cl Cl Cl Cl, ×1, 30.14, +2.1
Cl Br Cl Br Br Cl Cl Cl Cl Cl Cl Br Cl Cl Cl Cl Br Br Cl Cl Cl Cl Cl Cl Cl Cl Cl Cl Cl Cl Cl Br Cl Cl Cl Cl Cl Cl Cl Br Cl Cl Cl Cl, ×1, 30.06, +2.0
Cl Cl Cl Cl Br Cl Cl Cl Cl Cl Cl Br Br Cl Cl Cl Cl Br Br Cl Cl Cl Cl Cl Cl Cl Cl Cl Cl Br Cl Br Cl Cl Cl Cl Cl Cl Cl Br Cl Cl Cl Cl, ×1, 30.09, +1.7
Cl Cl Cl Cl Cl Cl Cl Cl Cl Cl Cl Br Cl Cl Cl Cl Cl Br Br Cl Cl Cl Cl Br Cl Cl Cl Cl Cl Br Cl Br Cl Br Cl Cl Cl Cl Cl Br Cl Cl Cl Cl, ×1, 30.09, +2.0
Cl Cl Cl Cl Br Cl Cl Cl Cl Cl Cl Cl Cl Br Cl Cl Cl Br Br Cl Cl Cl Cl Cl Cl Br Cl Cl Cl Br Cl Cl Cl Br Cl Cl Cl Cl Cl Br Cl Cl Cl Cl, ×1, 30.05, +2.0
Cl Cl Cl Br Br Cl Cl Cl Cl Cl Cl Br Br Cl Cl Cl Cl Br Cl Cl Cl Cl Cl Cl Cl Br Cl Cl Cl Br Cl Cl Cl Cl Cl Cl Cl Cl Cl Br Cl Cl Cl Cl, ×1, 30.13, +1.8
Cl Cl Cl Br Br Cl Cl Cl Cl Cl Cl Br Cl Cl Cl Cl Cl Br Br Cl Cl Cl Cl Cl Cl Cl Cl Cl Cl Cl Cl Cl Cl Br Cl Cl Cl Cl Cl Br Br Cl Cl Cl, ×1, 30.01, +1.5
Cl Cl Cl Cl Br Cl Cl Cl Cl Cl Cl Cl Cl Cl Cl Cl Br Br Br Cl Cl Cl Cl Cl Cl Br Cl Cl Cl Br Cl Cl Cl Br Cl Cl Cl Cl Cl Br Cl Cl Cl Cl, ×1, 29.98, +1.9
Cl Cl Cl Br Cl Cl Cl Cl Cl Cl Cl Br Cl Cl Cl Cl Br Cl Br Cl Cl Cl Cl Cl Cl Br Cl Cl Cl Br Cl Br Cl Cl Cl Cl Cl Cl Cl Br Cl Cl Cl Cl, ×1, 30.02, +2.1
Cl Cl Cl Cl Br Cl Cl Cl Cl Cl Cl Br Cl Cl Cl Cl Cl Br Br Cl Cl Cl Cl Br Cl Cl Cl Cl Cl Cl Cl Cl Cl Br Cl Cl Cl Cl Cl Br Br Cl Cl Cl, ×1, 30.12, +2.0
Cl Cl Cl Br Br Cl Cl Cl Cl Cl Cl Br Cl Br Cl Cl Cl Cl Br Cl Cl Cl Cl Cl Cl Br Cl Cl Cl Br Cl Cl Cl Cl Cl Cl Cl Cl Cl Br Cl Cl Cl Cl, ×1, 30.08, +2.0
Cl Cl Cl Br Br Cl Cl Cl Cl Cl Cl Br Cl Br Cl Cl Br Br Br Cl Cl Cl Cl Cl Cl Cl Cl Cl Cl Cl Cl Cl Cl Cl Cl Cl Cl Cl Cl Br Cl Cl Cl Cl, ×1, 30.03, +1.6
Cl Cl Cl Br Br Cl Cl Cl Cl Cl Cl Br Cl Cl Cl Cl Cl Br Br Cl Cl Cl Cl Cl Cl Cl Cl Cl Cl Cl Cl Cl Cl Br Cl Cl Cl Cl Br Br Cl Cl Cl Cl, ×1, 30.03, +1.5
Cl Cl Cl Br Br Cl Cl Cl Cl Cl Cl Br Br Cl Cl Cl Cl Br Cl Cl Cl Cl Cl Cl Cl Cl Cl Cl Cl Cl Cl Br Cl Br Cl Cl Cl Cl Cl Br Cl Cl Cl Cl, ×1, 30.14, +1.7
Cl Cl Cl Br Cl Cl Cl Cl Cl Cl Cl Br Cl Cl Cl Cl Cl Br Br Cl Cl Cl Cl Cl Cl Cl Cl Cl Cl Cl Cl Br Cl Br Cl Cl Cl Cl Cl Br Br Cl Cl Cl, ×1, 30.10, +1.9
Cl Cl Cl Br Cl Cl Cl Cl Cl Cl Cl Br Cl Cl Cl Cl Cl Br Br Cl Cl Cl Cl Cl Cl Br Cl Cl Cl Cl Cl Cl Cl Br Cl Cl Cl Cl Cl Br Br Cl Cl Cl, ×1, 30.07, +1.8
Cl Cl Cl Cl Br Cl Cl Cl Cl Cl Cl Cl Cl Cl Cl Cl Br Br Cl Cl Cl Cl Cl Br Cl Cl Cl Cl Cl Br Cl Br Cl Br Cl Cl Cl Cl Cl Br Cl Cl Cl Cl, ×1, 30.00, +2.0
Cl Cl Cl Br Cl Cl Cl Cl Cl Cl Cl Br Cl Cl Cl Cl Cl Br Br Cl Cl Cl Cl Cl Cl Cl Cl Cl Cl Br Cl Cl Cl Br Cl Cl Cl Cl Br Br Cl Cl Cl Cl, ×1, 30.02, +1.8
Cl Cl Cl Br Br Cl Cl Cl Cl Cl Cl Br Cl Cl Cl Cl Cl Br Br Cl Cl Cl Cl Cl Cl Cl Cl Cl Cl Cl Cl Br Cl Br Cl Cl Cl Cl Cl Br Cl Cl Cl Cl, ×1, 30.06, +1.4
Cl Cl Cl Br Br Cl Cl Cl Cl Cl Cl Cl Cl Cl Cl Cl Br Br Br Cl Cl Cl Cl Cl Cl Cl Br Cl Cl Cl Cl Cl Cl Br Cl Cl Cl Cl Cl Br Cl Cl Cl Cl, ×1, 29.97, +1.9
Cl Cl Cl Br Br Cl Cl Cl Cl Cl Cl Cl Cl Cl Cl Cl Br Br Br Cl Cl Cl Cl Cl Cl Cl Cl Cl Cl Cl Cl Cl Cl Br Br Cl Cl Cl Cl Br Cl Cl Cl Cl, ×1, 30.00, +1.9
Cl Cl Cl Cl Br Cl Cl Cl Cl Cl Cl Cl Br Cl Cl Cl Br Br Cl Cl Cl Cl Cl Cl Cl Cl Cl Cl Cl Br Cl Br Cl Cl Cl Cl Cl Cl Cl Br Br Cl Cl Cl, ×1, 30.07, +2.1
Cl Cl Cl Br Br Cl Cl Cl Cl Cl Cl Br Cl Cl Cl Cl Br Br Br Cl Cl Cl Cl Cl Cl Cl Cl Cl Cl Cl Cl Cl Cl Cl Cl Br Cl Cl Cl Br Cl Cl Cl Cl, ×1, 29.99, +1.7
Cl Cl Cl Cl Br Cl Cl Cl Cl Cl Cl Br Br Br Cl Cl Br Br Br Cl Cl Cl Cl Cl Cl Cl Cl Cl Cl Cl Cl Cl Cl Cl Cl Cl Cl Cl Cl Br Cl Cl Cl Cl, ×1, 30.07, +1.8
Cl Cl Cl Br Br Cl Cl Cl Cl Cl Cl Br Cl Cl Cl Cl Cl Br Br Cl Cl Cl Cl Cl Cl Br Cl Cl Cl Cl Cl Cl Cl Br Cl Cl Cl Cl Cl Br Cl Cl Cl Cl, ×1, 30.03, +1.4
Cl Cl Cl Br Br Cl Cl Cl Cl Cl Cl Br Cl Cl Cl Cl Br Cl Br Cl Cl Cl Cl Cl Cl Cl Cl Cl Cl Cl Cl Cl Cl Br Cl Cl Cl Cl Cl Br Br Cl Cl Cl, ×1, 30.02, +1.7
Cl Cl Cl Br Br Cl Cl Cl Cl Cl Cl Br Cl Cl Cl Cl Cl Br Br Cl Cl Cl Cl Cl Cl Cl Br Cl Cl Cl Cl Cl Cl Cl Cl Cl Cl Cl Br Br Cl Cl Cl Cl, ×1, 30.14, +2.1
Cl Cl Cl Br Br Cl Cl Cl Cl Cl Cl Br Cl Cl Cl Cl Br Br Br Cl Cl Cl Cl Cl Cl Cl Cl Cl Cl Cl Cl Br Cl Br Cl Cl Cl Cl Cl Cl Cl Cl Cl Cl, ×1, 30.02, +1.8
Cl Cl Cl Br Br Cl Cl Cl Cl Cl Cl Cl Cl Cl Cl Cl Br Br Br Cl Cl Cl Cl Cl Cl Cl Cl Cl Cl Cl Cl Br Cl Cl Cl Cl Cl Cl Br Br Cl Cl Cl Cl, ×1, 30.07, +1.9
Cl Cl Cl Br Br Cl Cl Cl Cl Cl Cl Cl Cl Cl Cl Cl Br Br Br Cl Cl Cl Cl Cl Cl Br Cl Cl Cl Cl Cl Cl Cl Br Cl Cl Cl Cl Cl Br Cl Cl Cl Cl, ×1, 29.98, +1.6
Cl Cl Cl Cl Br Cl Cl Cl Cl Cl Cl Br Cl Cl Cl Cl Cl Br Br Cl Cl Cl Cl Cl Cl Br Cl Cl Cl Cl Cl Br Cl Br Cl Cl Cl Cl Cl Br Cl Cl Cl Cl, ×1, 30.08, +1.6
Cl Cl Cl Br Br Cl Cl Cl Cl Cl Cl Cl Cl Cl Cl Cl Br Br Cl Cl Cl Cl Cl Cl Cl Cl Cl Cl Cl Br Cl Cl Cl Cl Br Cl Cl Cl Cl Br Br Cl Cl Cl, ×1, 30.02, +2.2
Cl Cl Cl Cl Br Cl Cl Cl Cl Cl Cl Br Cl Cl Cl Cl Br Br Br Cl Cl Cl Cl Cl Cl Cl Cl Cl Cl Cl Cl Cl Cl Br Cl Br Cl Cl Cl Br Cl Cl Cl Cl, ×1, 29.99, +1.8
Cl Cl Cl Cl Br Cl Cl Cl Cl Cl Cl Br Cl Br Cl Cl Br Br Br Cl Cl Cl Cl Cl Cl Br Cl Cl Cl Cl Cl Cl Cl Cl Cl Cl Cl Cl Cl Br Cl Cl Cl Cl, ×1, 30.05, +1.9
Cl Cl Cl Cl Br Cl Cl Cl Cl Br Cl Br Cl Cl Cl Cl Cl Br Br Cl Cl Cl Cl Cl Cl Br Cl Cl Cl Cl Cl Cl Cl Br Cl Cl Cl Cl Cl Br Cl Cl Cl Cl, ×1, 30.15, +2.1
Cl Cl Cl Br Br Cl Cl Cl Cl Br Cl Br Cl Cl Cl Cl Br Br Br Cl Cl Cl Cl Cl Cl Cl Cl Cl Cl Cl Cl Cl Cl Cl Cl Cl Cl Cl Cl Br Cl Cl Cl Cl, ×1, 30.09, +1.7
Cl Cl Cl Br Br Cl Cl Cl Cl Cl Cl Br Cl Br Cl Cl Cl Br Br Cl Cl Cl Cl Cl Cl Cl Cl Cl Cl Cl Cl Cl Cl Br Cl Cl Cl Cl Cl Br Cl Cl Cl Cl, ×1, 30.05, +1.5
Cl Cl Cl Cl Br Cl Cl Cl Cl Cl Cl Cl Cl Cl Cl Cl Cl Br Br Cl Cl Cl Cl Cl Cl Cl Cl Cl Cl Br Cl Br Cl Cl Cl Cl Cl Cl Br Br Br Cl Cl Cl, ×1, 30.08, +2.1
Cl Cl Cl Br Br Cl Cl Cl Cl Cl Cl Br Cl Cl Cl Cl Br Br Br Cl Cl Cl Cl Cl Cl Cl Cl Cl Cl Cl Cl Cl Cl Cl Cl Cl Cl Cl Br Br Cl Cl Cl Cl, ×1, 30.04, +1.7
Cl Br Cl Cl Br Cl Cl Cl Cl Cl Cl Br Cl Cl Cl Cl Cl Br Br Cl Cl Cl Cl Cl Cl Br Cl Cl Cl Cl Cl Cl Cl Cl Cl Cl Cl Cl Cl Br Br Cl Cl Cl, ×1, 30.14, +2.1
Cl Cl Cl Br Br Cl Cl Cl Cl Cl Cl Br Cl Cl Cl Cl Br Br Br Cl Cl Cl Cl Cl Cl Cl Cl Cl Cl Cl Cl Cl Cl Br Cl Cl Cl Cl Cl Br Cl Cl Cl Cl, ×1, 29.98, +1.3
Cl Cl Cl Br Cl Cl Cl Cl Cl Cl Cl Br Br Cl Cl Cl Br Br Cl Cl Cl Cl Cl Cl Cl Cl Cl Cl Cl Cl Cl Cl Cl Br Cl Cl Cl Cl Cl Br Br Cl Cl Cl, ×1, 30.11, +2.0
Cl Cl Cl Br Cl Cl Cl Cl Cl Cl Cl Br Cl Cl Cl Cl Cl Br Br Cl Cl Cl Cl Cl Cl Cl Cl Cl Cl Cl Cl Cl Cl Br Cl Br Cl Cl Cl Br Br Cl Cl Cl, ×1, 30.10, +2.1
Cl Cl Cl Br Br Cl Cl Cl Cl Cl Cl Cl Br Cl Cl Cl Cl Br Br Cl Cl Cl Cl Cl Cl Cl Cl Cl Cl Cl Cl Br Cl Br Cl Cl Cl Cl Cl Br Cl Cl Cl Cl, ×1, 30.09, +1.7
Cl Cl Cl Br Br Cl Cl Cl Cl Cl Cl Br Cl Cl Cl Cl Cl Br Br Cl Cl Cl Cl Cl Cl Cl Cl Cl Cl Cl Cl Cl Cl Br Cl Br Cl Cl Cl Br Cl Cl Cl Cl, ×1, 30.03, +1.5
Cl Cl Cl Br Br Cl Cl Cl Cl Cl Cl Br Br Cl Cl Cl Br Br Cl Cl Cl Cl Cl Cl Cl Cl Cl Cl Cl Cl Cl Cl Cl Br Cl Cl Cl Cl Cl Br Cl Cl Cl Cl, ×1, 30.04, +1.6
Cl Cl Cl Cl Br Cl Cl Cl Cl Br Cl Br Br Cl Cl Cl Br Br Br Cl Cl Cl Cl Cl Cl Cl Cl Cl Cl Cl Cl Cl Cl Cl Cl Cl Cl Cl Cl Br Cl Cl Cl Cl, ×1, 30.13, +2.1
Cl Cl Cl Br Cl Cl Cl Cl Cl Cl Cl Br Cl Cl Cl Cl Br Br Br Cl Cl Cl Cl Cl Cl Cl Cl Cl Cl Cl Cl Cl Cl Br Cl Cl Cl Cl Cl Br Br Cl Cl Cl, ×1, 30.00, +1.8
Cl Cl Cl Br Br Cl Cl Cl Cl Cl Cl Br Cl Br Cl Cl Cl Br Br Cl Cl Cl Cl Cl Cl Cl Cl Cl Cl Cl Cl Br Cl Cl Cl Cl Cl Cl Cl Br Cl Cl Cl Cl, ×1, 30.10, +1.7
Cl Cl Cl Br Br Cl Cl Cl Cl Cl Cl Br Cl Cl Cl Cl Cl Br Cl Cl Cl Cl Cl Cl Cl Cl Cl Cl Cl Cl Cl Br Cl Br Cl Br Cl Cl Cl Br Cl Cl Cl Cl, ×1, 30.13, +1.8
Cl Cl Cl Cl Br Cl Cl Cl Cl Cl Cl Br Cl Cl Cl Br Cl Br Br Cl Cl Cl Cl Cl Cl Cl Cl Cl Cl Br Cl Br Cl Cl Cl Cl Cl Cl Cl Br Cl Cl Cl Cl, ×1, 30.07, +2.0
Cl Cl Cl Cl Br Cl Cl Cl Cl Br Cl Br Cl Cl Cl Cl Br Br Br Cl Cl Cl Cl Cl Cl Cl Cl Cl Cl Cl Cl Cl Cl Br Cl Cl Cl Cl Cl Br Cl Cl Cl Cl, ×1, 30.07, +1.9
Cl Cl Cl Cl Br Cl Cl Cl Cl Cl Cl Br Cl Cl Cl Cl Br Br Br Cl Cl Cl Cl Cl Cl Cl Cl Cl Cl Cl Cl Cl Cl Br Cl Cl Cl Cl Br Br Cl Cl Cl Cl, ×1, 29.98, +1.7
Cl Cl Cl Cl Br Cl Cl Cl Cl Cl Cl Br Br Cl Cl Cl Br Br Cl Cl Cl Cl Cl Cl Cl Cl Cl Cl Cl Cl Cl Br Cl Br Cl Cl Cl Cl Cl Br Cl Cl Cl Cl, ×1, 30.08, +1.8
Cl Cl Cl Br Br Cl Cl Cl Cl Cl Cl Cl Cl Br Cl Cl Br Br Br Cl Cl Cl Cl Cl Cl Cl Cl Cl Cl Cl Cl Cl Cl Br Cl Cl Cl Cl Cl Br Cl Cl Cl Cl, ×1, 29.96, +1.7
Cl Cl Cl Cl Cl Cl Cl Cl Cl Cl Cl Br Cl Br Cl Cl Cl Br Br Cl Cl Cl Cl Cl Cl Br Cl Cl Cl Br Cl Br Cl Cl Cl Cl Cl Cl Cl Br Cl Cl Cl Cl, ×1, 30.12, +2.1
Cl Cl Cl Cl Br Cl Cl Cl Cl Cl Cl Br Cl Cl Cl Cl Br Br Br Cl Cl Cl Cl Cl Cl Cl Cl Cl Cl Cl Cl Br Cl Br Cl Cl Cl Cl Cl Br Cl Cl Cl Cl, ×1, 29.98, +1.4
Cl Cl Cl Cl Cl Cl Cl Cl Cl Br Cl Br Cl Cl Cl Cl Br Br Br Cl Cl Cl Cl Cl Cl Cl Cl Cl Cl Br Cl Cl Cl Br Cl Cl Cl Cl Cl Br Cl Cl Cl Cl, ×1, 30.10, +2.1
Cl Cl Cl Cl Br Cl Cl Cl Cl Cl Cl Br Cl Cl Cl Cl Br Br Br Cl Cl Cl Cl Cl Cl Cl Cl Cl Cl Br Cl Br Cl Cl Cl Cl Cl Cl Cl Br Cl Cl Cl Cl, ×1, 30.02, +1.5
Cl Cl Cl Br Br Cl Cl Cl Cl Cl Cl Cl Cl Cl Cl Cl Cl Br Br Cl Cl Cl Cl Cl Cl Br Cl Cl Cl Br Cl Br Cl Cl Cl Cl Cl Cl Cl Br Cl Cl Cl Cl, ×1, 30.05, +1.7
Cl Cl Cl Cl Br Cl Cl Cl Cl Cl Cl Br Cl Cl Cl Cl Cl Cl Br Cl Cl Cl Cl Cl Cl Br Cl Cl Cl Cl Cl Br Cl Br Cl Cl Cl Cl Br Br Cl Cl Cl Cl, ×1, 30.14, +2.0
Cl Cl Cl Cl Br Cl Cl Cl Cl Cl Cl Br Cl Cl Cl Cl Br Br Br Cl Cl Cl Cl Cl Cl Br Cl Cl Cl Br Cl Cl Cl Cl Cl Cl Cl Cl Cl Br Cl Cl Cl Cl, ×1, 29.99, +1.8
Cl Cl Cl Br Cl Cl Cl Cl Cl Cl Cl Br Cl Cl Cl Cl Br Br Br Cl Cl Cl Cl Cl Cl Cl Cl Cl Cl Cl Cl Cl Cl Br Br Cl Cl Cl Cl Br Cl Cl Cl Cl, ×1, 29.99, +2.0
Cl Cl Cl Br Br Cl Cl Cl Cl Cl Cl Cl Cl Br Cl Cl Br Br Br Cl Cl Cl Cl Cl Cl Cl Cl Cl Cl Br Cl Cl Cl Cl Cl Cl Cl Cl Cl Br Cl Cl Cl Cl, ×1, 29.97, +1.7
Cl Cl Cl Cl Cl Cl Cl Cl Cl Cl Cl Br Cl Br Cl Cl Br Br Br Cl Cl Cl Cl Cl Cl Cl Cl Cl Cl Cl Cl Cl Cl Br Cl Br Cl Cl Cl Br Cl Cl Cl Cl, ×1, 30.07, +2.1
Cl Cl Cl Br Br Cl Cl Cl Cl Cl Cl Br Cl Cl Cl Cl Br Br Cl Cl Cl Cl Cl Cl Cl Cl Cl Cl Cl Br Cl Cl Cl Br Cl Cl Cl Cl Cl Br Cl Cl Cl Cl, ×1, 29.97, +1.4
Cl Cl Cl Br Cl Cl Cl Cl Cl Cl Cl Br Br Cl Cl Cl Br Br Br Cl Cl Cl Cl Cl Cl Cl Cl Cl Cl Cl Cl Cl Cl Br Cl Cl Cl Cl Cl Br Cl Cl Cl Cl, ×1, 30.04, +1.7
Cl Cl Cl Br Br Cl Cl Cl Cl Cl Cl Br Cl Cl Cl Cl Br Br Cl Cl Cl Cl Cl Cl Cl Cl Cl Cl Cl Cl Cl Cl Cl Br Cl Cl Cl Cl Cl Br Br Cl Cl Cl, ×1, 30.00, +1.6
Cl Cl Cl Cl Br Cl Cl Cl Cl Cl Cl Br Br Cl Cl Cl Br Br Cl Cl Cl Cl Cl Cl Cl Cl Cl Cl Cl Cl Cl Br Cl Cl Cl Cl Cl Cl Cl Br Br Cl Cl Cl, ×1, 30.17, +2.1
Cl Cl Cl Cl Br Cl Cl Cl Cl Cl Cl Br Cl Cl Cl Cl Br Br Br Cl Cl Cl Cl Cl Cl Cl Cl Cl Cl Br Cl Cl Cl Br Cl Cl Cl Cl Cl Br Cl Cl Cl Cl, ×1, 29.93, +1.5
Cl Cl Cl Br Br Cl Cl Cl Cl Cl Cl Cl Cl Cl Cl Cl Cl Br Br Cl Cl Cl Cl Cl Cl Cl Cl Cl Cl Br Cl Br Cl Br Cl Cl Cl Cl Cl Br Cl Cl Cl Cl, ×1, 29.99, +1.5
Cl Cl Cl Cl Br Cl Cl Cl Cl Cl Cl Br Cl Cl Cl Cl Br Br Cl Cl Cl Cl Cl Cl Cl Cl Cl Cl Cl Cl Cl Br Cl Br Cl Cl Cl Cl Cl Br Br Cl Cl Cl, ×1, 30.05, +1.8
Cl Cl Cl Br Cl Cl Cl Cl Cl Cl Cl Br Cl Cl Cl Cl Br Br Br Cl Cl Cl Cl Cl Cl Cl Cl Cl Cl Cl Cl Cl Cl Br Cl Cl Cl Cl Br Br Cl Cl Cl Cl, ×1, 30.03, +1.8
Cl Cl Cl Br Br Cl Cl Cl Cl Cl Cl Br Cl Cl Cl Br Cl Br Br Cl Cl Cl Cl Cl Cl Cl Cl Cl Cl Cl Cl Cl Cl Br Cl Cl Cl Cl Cl Br Cl Cl Cl Cl, ×1, 30.05, +1.8
Cl Cl Cl Br Br Cl Cl Cl Cl Cl Cl Br Cl Cl Cl Cl Cl Cl Br Cl Cl Cl Cl Cl Cl Cl Cl Cl Cl Cl Cl Br Cl Br Cl Cl Cl Cl Br Br Cl Cl Cl Cl, ×1, 30.09, +1.8
Cl Cl Cl Br Br Cl Cl Cl Cl Cl Cl Br Cl Cl Cl Cl Br Br Br Cl Cl Cl Cl Cl Cl Cl Cl Cl Cl Cl Cl Cl Cl Cl Cl Cl Cl Cl Cl Br Br Cl Cl Cl, ×1, 30.04, +1.6
Cl Cl Cl Br Cl Cl Cl Cl Cl Cl Cl Br Cl Cl Cl Br Cl Br Br Cl Cl Cl Cl Cl Cl Cl Cl Cl Cl Br Cl Cl Cl Br Cl Cl Cl Cl Cl Br Cl Cl Cl Cl, ×1, 30.04, +2.0
Cl Cl Cl Br Br Cl Cl Cl Cl Cl Cl Cl Br Cl Cl Cl Cl Br Br Cl Cl Cl Cl Cl Cl Cl Cl Cl Cl Br Cl Cl Cl Cl Cl Cl Cl Cl Br Br Cl Cl Cl Cl, ×1, 30.06, +2.0
Cl Cl Cl Br Br Cl Cl Cl Cl Cl Cl Cl Cl Cl Cl Cl Cl Br Br Cl Cl Cl Cl Br Cl Cl Cl Cl Cl Cl Cl Br Cl Br Cl Cl Cl Cl Cl Br Cl Cl Cl Cl, ×1, 30.10, +1.9
Cl Br Cl Br Br Cl Cl Cl Cl Cl Cl Cl Cl Cl Cl Cl Br Br Br Cl Cl Cl Cl Cl Cl Cl Cl Cl Cl Cl Cl Cl Cl Br Cl Cl Cl Cl Cl Br Cl Cl Cl Cl, ×1, 29.93, +2.0
Cl Br Cl Cl Br Cl Cl Cl Cl Cl Cl Br Cl Cl Cl Cl Cl Br Br Cl Cl Cl Cl Cl Cl Cl Cl Cl Cl Cl Cl Br Cl Br Cl Cl Cl Cl Cl Br Cl Cl Cl Cl, ×1, 30.10, +1.9

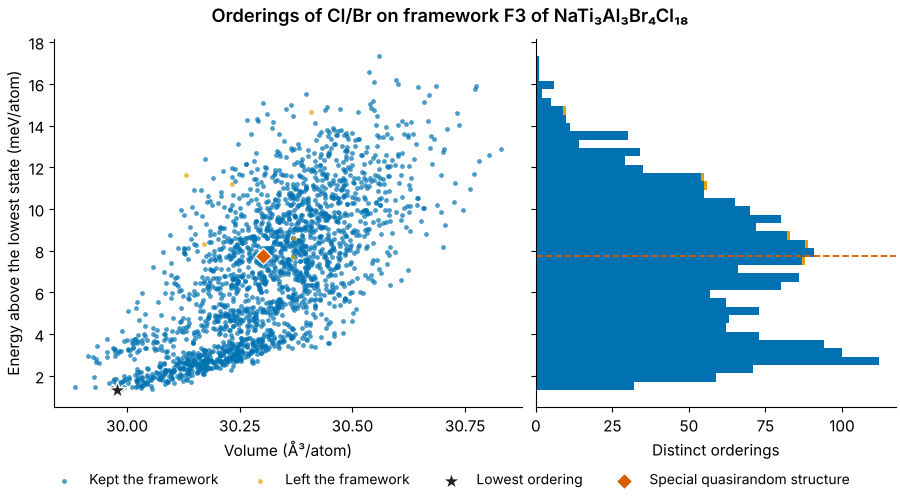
A sample of 2,083 orderings of Cl/Br in the 58-atom cell of framework F3, weighted towards low energies, lies from +1.3 to +17.3 meV/atom once relaxed. The special quasirandom structure lies at +7.7. In 6 the atoms left the framework.
